# The orderings of SrLi2ThO4 on framework F3

The nominal charges in SrLi2ThO4 are Sr +2, Li +1, Th +4 and O -2. This lists ways in which its elements can be arranged on one framework, each relaxed, atoms and cell together. These energies come from the open learned potential PET-OMat (pet-omat-s v1.0.0), an open potential that learned PBE, not from DFT, and are for static structures at zero pressure.

Framework F3 was taken from state S17. In its cell of 48 atoms, Sr and Th share sites, which gives 924 arrangements. With the shared sites taken as alike it has space group P21/c, and 6 symmetry operations map the cell on itself. Symmetry leaves 166 distinct ones, and all were relaxed.

The mean cell, in Å and degrees: a 9.108, b 9.171, c 9.337, α 99.0, β 80.0, γ 102.3
Its other atoms, in fractional coordinates:
Li 0.933 0.749 0.642
Li 0.619 0.698 0.408
Li 0.068 0.251 0.356
Li 0.386 0.300 0.588
Li 0.602 0.083 0.306
Li 0.284 0.034 0.075
Li 0.734 0.584 0.025
Li 0.049 0.632 0.258
Li 0.266 0.415 0.976
Li 0.947 0.368 0.746
Li 0.399 0.917 0.693
Li 0.715 0.967 0.925
O 0.655 0.898 0.338
O 0.995 0.041 0.348
O 0.743 0.708 0.557
O 0.346 0.100 0.658
O 0.003 0.959 0.649
O 0.207 0.758 0.352
O 0.795 0.241 0.647
O 0.258 0.293 0.440
O 0.321 0.232 0.007
O 0.661 0.377 0.013
O 0.410 0.036 0.223
O 0.015 0.435 0.328
O 0.668 0.290 0.320
O 0.870 0.088 0.021
O 0.461 0.576 0.314
O 0.922 0.633 0.113
O 0.986 0.567 0.675
O 0.330 0.709 0.682
O 0.077 0.372 0.890
O 0.679 0.770 0.997
O 0.340 0.625 0.987
O 0.537 0.424 0.685
O 0.127 0.910 0.982
O 0.592 0.961 0.775
The shared sites:
1 0.790 0.987 0.555
2 0.887 0.892 0.147
3 0.209 0.013 0.447
4 0.113 0.109 0.852
5 0.460 0.321 0.219
6 0.552 0.226 0.814
7 0.875 0.346 0.114
8 0.782 0.441 0.517
9 0.125 0.653 0.887
10 0.218 0.558 0.483
11 0.542 0.679 0.780
12 0.447 0.773 0.186

Each line gives the elements on the shared sites in that order, the space group before relaxing if it isn't P1, the number of arrangements that symmetry makes the same as this one, the relaxed volume in Å³/atom, and the energy in meV per atom above the lowest state of SrLi2ThO4 that the search found. These are the 100 lowest of the 166, in no order.

Sr Sr Th Sr Sr Th Sr Th Th Sr Th Th, ×6, 15.52, +38.7
Th Sr Sr Th Th Th Sr Th Sr Sr Sr Th, ×6, 15.54, +43.9
Sr Sr Sr Th Sr Th Th Sr Th Sr Th Th, ×6, 15.55, +41.8
Sr Sr Sr Th Th Th Th Sr Sr Th Th Sr, ×6, 15.56, +40.6
Sr Sr Th Th Th Sr Sr Th Th Sr Th Sr, ×6, 15.52, +27.2
Th Th Sr Sr Sr Sr Th Th Sr Th Th Sr, ×6, 15.56, +44.9
Sr Sr Th Th Th Sr Th Th Sr Sr Sr Th, ×6, 15.52, +45.6
Sr Sr Th Th Th Th Sr Th Sr Sr Th Sr, ×6, 15.55, +42.5
Th Sr Th Th Th Sr Sr Sr Sr Th Th Sr, ×6, 15.54, +34.1
Sr Th Th Sr Th Sr Sr Th Sr Sr Th Th, ×6, 15.54, +32.9
Th Sr Sr Th Th Sr Sr Th Th Sr Sr Th, P21, ×2, 15.51, +24.1
Sr Th Th Sr Th Th Th Th Sr Sr Sr Sr, ×6, 15.54, +44.5
Th Sr Th Sr Th Th Sr Sr Th Sr Th Sr, ×6, 15.52, +39.5
Sr Th Th Th Th Sr Sr Th Sr Sr Sr Th, ×6, 15.50, +42.8
Th Th Sr Th Sr Sr Th Th Sr Th Sr Sr, ×6, 15.57, +39.8
Sr Sr Th Sr Th Sr Th Th Sr Sr Th Th, ×6, 15.54, +36.2
Sr Th Th Th Sr Th Sr Th Sr Sr Th Sr, ×6, 15.52, +38.1
Sr Th Sr Th Th Sr Sr Th Th Sr Th Sr, ×6, 15.50, +37.9
Th Th Sr Sr Sr Th Th Sr Th Th Sr Sr, ×6, 15.51, +32.6
Sr Sr Sr Th Th Th Sr Th Th Sr Sr Th, ×6, 15.54, +32.4
Sr Sr Th Th Sr Th Sr Sr Th Sr Th Th, ×6, 15.57, +38.4
Sr Sr Sr Th Th Sr Sr Th Sr Th Th Th, ×6, 15.53, +41.3
Sr Sr Th Th Th Th Sr Sr Sr Th Th Sr, ×6, 15.55, +39.7
Th Sr Th Th Th Sr Sr Th Sr Sr Th Sr, ×6, 15.54, +34.6
Sr Th Th Sr Th Th Th Sr Sr Sr Th Sr, ×6, 15.53, +31.2
Th Th Sr Sr Th Sr Th Sr Th Th Sr Sr, ×6, 15.52, +42.2
Th Sr Th Th Th Sr Sr Th Sr Sr Sr Th, ×6, 15.53, +45.0
Sr Sr Th Th Th Sr Th Sr Sr Th Th Sr, ×6, 15.50, +43.2
Sr Sr Sr Th Sr Th Sr Th Sr Th Th Th, ×6, 15.53, +39.3
Sr Sr Th Sr Th Th Th Sr Th Sr Th Sr, ×6, 15.53, +29.0
Sr Th Sr Th Th Sr Sr Th Th Sr Sr Th, ×6, 15.51, +33.8
Sr Th Sr Th Th Th Sr Th Sr Sr Sr Th, ×6, 15.54, +30.7
Th Th Sr Th Sr Sr Th Sr Sr Th Sr Th, ×6, 15.53, +37.3
Th Th Sr Sr Sr Sr Th Sr Sr Th Th Th, ×6, 15.53, +39.4
Sr Sr Th Th Sr Th Th Sr Sr Sr Th Th, ×6, 15.54, +30.3
Sr Sr Sr Th Th Sr Th Sr Th Sr Th Th, ×6, 15.54, +43.9
Sr Sr Th Th Th Sr Sr Th Th Sr Sr Th, ×6, 15.52, +32.9
Sr Th Th Sr Th Sr Sr Th Sr Th Th Sr, ×6, 15.53, +31.0
Th Th Th Sr Sr Sr Th Sr Th Th Sr Sr, ×6, 15.53, +39.3
Sr Sr Sr Th Th Th Th Sr Sr Th Sr Th, ×6, 15.56, +45.3
Sr Sr Th Sr Th Sr Sr Th Th Sr Th Th, ×6, 15.54, +35.1
Sr Th Th Th Sr Th Sr Th Sr Sr Sr Th, ×6, 15.53, +31.9
Sr Th Th Th Th Sr Sr Th Sr Sr Th Sr, ×6, 15.49, +24.7
Sr Sr Th Sr Sr Th Th Th Sr Sr Th Th, ×6, 15.51, +37.1
Th Sr Th Sr Th Sr Th Sr Th Sr Th Sr, P-1, ×1, 15.51, +18.3
Th Sr Sr Th Th Sr Sr Th Th Sr Th Sr, ×6, 15.53, +35.3
Sr Sr Th Th Th Th Sr Th Sr Sr Sr Th, ×6, 15.54, +45.5
Th Th Sr Sr Sr Sr Th Th Sr Th Sr Th, P-1, ×3, 15.56, +36.4
Sr Th Th Sr Sr Th Sr Th Sr Sr Th Th, ×6, 15.52, +34.2
Sr Sr Th Th Th Sr Th Th Sr Sr Th Sr, ×6, 15.51, +32.7
Th Sr Th Sr Th Sr Sr Th Th Sr Th Sr, ×6, 15.53, +32.9
Sr Sr Th Sr Th Th Th Sr Sr Sr Th Th, ×6, 15.55, +41.7
Sr Th Sr Th Sr Th Sr Th Sr Sr Th Th, ×6, 15.53, +33.2
Sr Sr Sr Th Sr Th Th Th Sr Sr Th Th, ×6, 15.52, +41.5
Th Sr Sr Th Th Th Sr Sr Th Sr Sr Th, ×6, 15.54, +30.6
Th Th Sr Sr Th Sr Th Sr Sr Th Sr Th, ×6, 15.54, +44.1
Sr Th Th Sr Th Sr Sr Sr Th Sr Th Th, ×6, 15.57, +41.9
Sr Sr Sr Th Th Sr Th Th Sr Th Th Sr, ×6, 15.48, +40.1
Sr Sr Sr Th Th Th Sr Th Sr Th Sr Th, ×6, 15.54, +41.8
Sr Th Sr Sr Th Th Sr Th Th Sr Th Sr, ×6, 15.52, +44.4
Sr Sr Sr Th Th Sr Sr Th Th Sr Th Th, ×6, 15.54, +33.6
Sr Sr Th Th Sr Th Sr Sr Sr Th Th Th, ×6, 15.55, +40.5
Sr Sr Th Th Th Th Sr Sr Th Sr Th Sr, P-1, ×3, 15.57, +34.2
Sr Sr Th Sr Th Sr Th Sr Th Sr Th Th, ×6, 15.54, +34.0
Sr Th Sr Th Th Sr Sr Th Sr Th Th Sr, P-1, ×3, 15.51, +21.7
Sr Th Sr Th Sr Th Sr Th Sr Th Sr Th, P-1, ×1, 15.52, +18.4
Th Sr Sr Sr Th Th Sr Th Th Sr Sr Th, ×6, 15.51, +37.6
Sr Sr Th Th Sr Th Sr Th Sr Sr Th Th, ×6, 15.53, +34.9
Sr Th Th Sr Th Th Sr Th Sr Sr Sr Th, ×6, 15.53, +39.4
Th Th Sr Sr Sr Th Th Th Sr Th Sr Sr, ×6, 15.57, +41.3
Th Sr Th Th Sr Th Th Sr Sr Sr Th Sr, ×6, 15.56, +44.0
Sr Sr Th Th Th Sr Sr Th Sr Th Th Sr, ×6, 15.54, +35.9
Sr Sr Th Th Sr Sr Sr Th Th Sr Th Th, ×6, 15.53, +33.5
Sr Sr Th Sr Th Th Sr Th Th Sr Th Sr, ×6, 15.50, +41.2
Sr Sr Sr Th Sr Th Sr Sr Th Th Th Th, P-1, ×3, 15.60, +41.1
Sr Th Th Sr Th Th Sr Th Sr Sr Th Sr, ×6, 15.51, +34.0
Sr Sr Th Th Sr Sr Th Th Sr Sr Th Th, Pc, ×2, 15.50, +24.8
Th Th Sr Sr Th Sr Th Th Sr Th Sr Sr, ×6, 15.58, +38.1
Th Sr Sr Th Th Th Sr Th Th Sr Sr Sr, ×6, 15.54, +45.2
Th Sr Th Sr Th Sr Sr Sr Th Sr Th Th, ×6, 15.53, +41.7
Sr Th Th Th Th Th Sr Th Sr Sr Sr Sr, P-1, ×3, 15.52, +43.7
Sr Th Th Th Sr Sr Sr Th Sr Sr Th Th, ×6, 15.52, +34.2
Th Th Th Th Th Sr Sr Sr Sr Sr Th Sr, P-1, ×3, 15.53, +42.1
Sr Sr Sr Sr Th Th Th Sr Th Sr Th Th, P-1, ×3, 15.57, +40.5
Sr Sr Th Sr Th Th Sr Th Th Sr Sr Th, ×6, 15.51, +35.9
Th Sr Th Th Th Sr Th Sr Sr Sr Th Sr, ×6, 15.52, +30.9
Sr Th Th Sr Th Sr Sr Th Th Sr Th Sr, P-1, ×3, 15.50, +23.2
Sr Sr Sr Th Th Th Th Sr Th Sr Sr Th, ×6, 15.57, +43.8
Sr Sr Th Th Sr Th Sr Th Sr Th Th Sr, ×6, 15.54, +38.8
Sr Sr Sr Th Th Sr Sr Th Th Th Th Sr, ×6, 15.53, +39.7
Th Sr Sr Th Th Th Sr Sr Th Sr Th Sr, ×6, 15.56, +42.1
Sr Sr Th Th Th Th Th Sr Sr Sr Th Sr, ×6, 15.55, +41.2
Th Th Sr Sr Sr Th Th Sr Sr Th Sr Th, ×6, 15.52, +24.9
Th Th Th Sr Sr Sr Th Th Sr Th Sr Sr, ×6, 15.60, +37.2
Sr Sr Th Sr Sr Th Th Sr Th Sr Th Th, ×6, 15.53, +25.3
Sr Th Sr Th Sr Th Sr Th Sr Th Th Sr, ×6, 15.52, +31.5
Sr Sr Th Sr Th Th Th Sr Sr Th Th Sr, ×6, 15.54, +43.0
Sr Sr Th Sr Th Th Sr Sr Th Sr Th Th, ×6, 15.55, +39.6
Sr Th Sr Sr Th Th Sr Th Th Sr Sr Th, ×6, 15.53, +29.1
Sr Sr Sr Th Sr Th Sr Th Th Sr Th Th, ×6, 15.54, +44.4

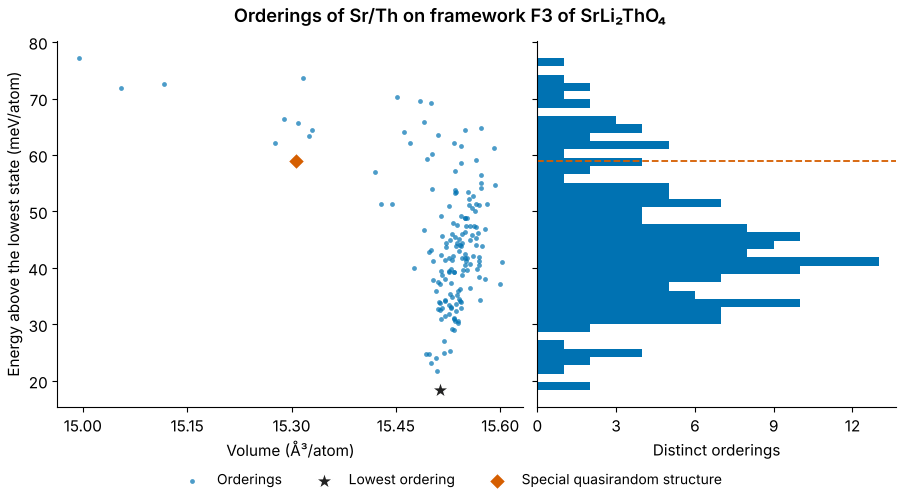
The 166 distinct orderings of Sr/Th in the 48-atom cell of framework F3 lie from +18.3 to +77.2 meV/atom once relaxed. The special quasirandom structure lies at +59.0. The mean over all arrangements is +44.7.
